# Isotope shifts of the vibrations: LuTiFeIrPt, polymorph F3

LuTiFeIrPt is treated as an alloy, with no charges.

The state of this polymorph that was run is S230.

The modes are from r²SCAN+rVV10, in our DFT code. The log of the vibrations tells of the spins.

Changing an isotope changes the masses and leaves the force constants alone, so the shifts show which atoms each line belongs to. The dynamical matrix was built again from the force constants that were calculated for the vibrations at Γ, with each of the elements below in turn given another mass, and modes were paired by the overlap of their eigenvectors. A star marks a pair whose squared overlap is under 0.7, where the new mass mixes neighbouring modes and the shift means little. The masses are physical constants.

| Element | Usual mass (amu) | Substituted mass (amu) |
| --- | --- | --- |
| Ti | 47.867 | 49.945 |
| Fe | 55.845 | 56.935 |

| cm⁻¹ | Symmetry | Ti's share (%), and shift with ⁵⁰Ti (cm⁻¹) | Fe's share (%), and shift with ⁵⁷Fe (cm⁻¹) |
| --- | --- | --- | --- |
| 47.9 | A | 3, -0.04 | 1, 0.00 |
| 52.2 | A | 5, -0.05 | 1, -0.01 |
| 55.6 | A | 3, -0.04 | 0, 0.00 |
| 59.4 | A | 4, -0.06 | 4, -0.02 |
| 59.6 | A | 2, -0.03 | 8, -0.05 |
| 60.9 | A | 5, -0.07 | 3, -0.02 |
| 65.1 | A | 12, -0.18 | 3, -0.02 |
| 69.6 | A | 5, -0.08 | 3, -0.02 |
| 71.8 | A | 4, -0.06 | 2, -0.02 |
| 73.6 | A | 9, -0.14 | 3, -0.02 |
| 76.6 | A | 2, -0.03 | 2, -0.01 |
| 78.4 | A | 3, -0.05 | 1, -0.01 |
| 82.8 | A | 1, -0.02 | 3, -0.03 |
| 83.5 | A | 1, -0.02 | 8, -0.07 |
| 84.0 | A | 1, -0.02 | 4, -0.04 |
| 85.4 | A | 2, -0.03 | 3, -0.02 |
| 86.0 | A | 3, -0.06 | 6, -0.05 |
| 87.5 | A | 1, -0.01 | 4, -0.03 |
| 88.0 | A | 2, -0.04 | 5, -0.05 |
| 91.0 | A | 1, -0.02 | 3, -0.03 |
| 92.0 | A | 1, -0.01 | 4, -0.04 |
| 92.8 | A | 6, -0.11 | 3, -0.02 |
| 93.8 | A | 5, -0.10 | 4, -0.03 |
| 94.0 | A | 2, -0.03 | 3, -0.03 |
| 94.4 | A | 5, -0.11 | 2, -0.02 |
| 95.0 | A | 2, -0.03 | 2, -0.02 |
| 95.8 | A | 3, -0.05 | 3, -0.03 |
| 97.0 | A | 1, -0.03 | 2, -0.02 |
| 97.6 | A | 3, -0.06 | 2, -0.02 |
| 98.5 | A | 1, -0.03 | 2, -0.02 |
| 99.6 | A | 3, -0.06 | 3, -0.03 |
| 100.0 | A | 3, -0.07 | 3, -0.03 |
| 100.5 | A | 1, -0.03 | 2, -0.02 |
| 103.3 | A | 4, -0.09 | 5, -0.05 |
| 104.5 | A | 2, -0.04 | 5, -0.05 |
| 105.5 | A | 2, -0.05 | 2, -0.02 |
| 108.2 | A | 3, -0.08 | 3, -0.03 |
| 108.5 | A | 2, -0.04 | 6, -0.07 |
| 110.7 | A | 4, -0.09 | 5, -0.06 |
| 112.5 | A | 5, -0.12 | 4, -0.05 |
| 113.8 | A | 1, -0.03 | 2, -0.02 |
| 114.3 | A | 3, -0.06 | 4, -0.04 |
| 116.4 | A | 0, -0.01 | 2, -0.03 |
| 117.2 | A | 3, -0.09 | 1, -0.01 |
| 118.7 | A | 5, -0.13 | 5, -0.06 |
| 120.1 | A | 3, -0.08 | 6, -0.07 |
| 121.3 | A | 3, -0.08 | 7, -0.08 |
| 122.9 | A | 2, -0.04 | 4, -0.04 |
| 126.0 | A | 1, -0.02 | 3, -0.04 |
| 127.0 | A | 8, -0.21 | 12, -0.15 |
| 127.4 | A | 1, -0.02 | 2, -0.02 |
| 129.8 | A | 2, -0.06 | 4, -0.05 |
| 132.0 | A | 3, -0.10 | 4, -0.07 |
| 133.3 | A | 6, -0.17 | 26, -0.36 |
| 134.5 | A | 7, -0.20 | 39, -0.49 |
| 136.4 | A | 1, -0.04 | 2, -0.03 |
| 138.0 | A | 4, -0.12 | 22, -0.28 |
| 140.2 | A | 2, -0.06 | 3, -0.04 |
| 141.2 | A | 6, -0.17 | 10, -0.16 |
| 141.5 | A | 8, -0.27 | 13, -0.20 |
| 141.8 | A | 5, -0.15 | 13, -0.14 |
| 145.4 | A | 4, -0.13 | 35, -0.49 |
| 147.7 | A | 11, -0.37 | 36, -0.53 |
| 148.9 | A | 7, -0.47* | 11, -0.17 |
| 149.3 | A | 19, -0.43* | 4, -0.06 |
| 154.0 | A | 6, -0.20 | 39, -0.56 |
| 160.0 | A | 30, -1.02 | 25, -0.48 |
| 160.7 | A | 5, -0.14 | 54, -0.81 |
| 162.7 | A | 16, -0.73 | 22, -0.37 |
| 163.1 | A | 14, -0.31 | 21, -0.21* |
| 164.1 | A | 2, -0.07 | 80, -1.27* |
| 166.1 | A | 2, -0.07 | 8, -0.12 |
| 168.2 | A | 5, -0.17 | 9, -0.16 |
| 168.6 | A | 2, -0.08 | 5, -0.08 |
| 170.8 | A | 6, -0.25 | 4, -0.07 |
| 174.0 | A | 18, -0.68 | 45, -0.74 |
| 175.7 | A | 6, -0.27 | 73, -1.26 |
| 176.4 | A | 2, -0.09 | 5, -0.04 |
| 178.4 | A | 42, -1.57 | 52, -0.91 |
| 180.6 | A | 12, -0.47 | 77, -1.33 |
| 183.8 | A | 23, -1.31 | 67, -1.25 |
| 184.9 | A | 38, -1.10 | 47, -0.79 |
| 189.0 | A | 2, -0.03 | 90, -1.64 |
| 189.2 | A | 21, -1.04 | 68, -1.27 |
| 192.3 | A | 30, -1.19 | 53, -0.95 |
| 194.5 | A | 73, -3.01 | 13, -0.33 |
| 196.7 | A | 34, -1.27 | 57, -0.98 |
| 200.9 | A | 59, -2.56 | 33, -0.67 |
| 203.1 | A | 37, -1.66 | 44, -0.88 |
| 206.3 | A | 54, -2.40 | 37, -0.74 |
| 207.1 | A | 46, -2.16 | 48, -0.98 |
| 212.4 | A | 36, -1.28* | 59, -1.33 |
| 213.0 | A | 43, -2.75* | 49, -0.96 |
| 217.2 | A | 45, -1.69 | 46, -0.87 |
| 221.3 | A | 64, -3.03 | 26, -0.57 |
| 223.8 | A | 55, -2.43 | 39, -0.82 |
| 224.5 | A | 75, -3.69 | 19, -0.71* |
| 225.9 | A | 6, -0.12 | 82, -1.45* |
| 231.3 | A | 75, -3.65 | 19, -0.44 |
| 235.9 | A | 75, -3.67 | 21, -0.48 |
| 239.1 | A | 53, -2.90 | 42, -1.00 |
| 240.2 | A | 86, -4.32 | 4, -0.09 |
| 242.6 | A | 62, -2.92 | 32, -0.68 |
| 244.0 | A | 78, -3.97 | 17, -0.39 |
| 247.0 | A | 83, -4.31 | 9, -0.21 |
| 251.4 | A | 55, -3.19 | 41, -1.05 |
| 255.6 | A | 60, -3.38 | 37, -0.96 |
| 256.4 | A | 56, -2.93 | 38, -0.88 |
| 260.9 | A | 61, -3.38* | 35, -0.85 |
| 261.9 | A | 66, -3.13* | 29, -0.69 |
| 268.7 | A | 32, -1.78 | 63, -1.62 |
| 273.8 | A | 87, -4.99 | 9, -0.26 |
| 274.8 | A | 57, -3.33 | 39, -1.04 |
| 276.6 | A | 38, -1.89 | 56, -1.39 |
| 279.5 | A | 69, -3.89 | 28, -0.72 |
| 282.5 | A | 90, -5.32 | 7, -0.19 |
| 294.6 | A | 42, -2.52 | 54, -1.51 |

For a small change of mass, or a mode that the element dominates, and unless the mode mixes with a near one of its own symmetry, a shift is close to ω[√(1 − s(1 − m/m′)) − 1], where m and m′ are the two masses and s is the element's share of the kinetic energy. That is exact for a diatomic molecule, and for any mode to first order in the change of mass. For the mode at 283 cm⁻¹ (A) with ⁵⁰Ti that is 282.5 × [√(1 − 0.903 × 0.0416) − 1] = -5.35 cm⁻¹, against -5.32 from the whole matrix. The shifts are harmonic, and leave out the change of volume and the disorder of a mixture of isotopes.

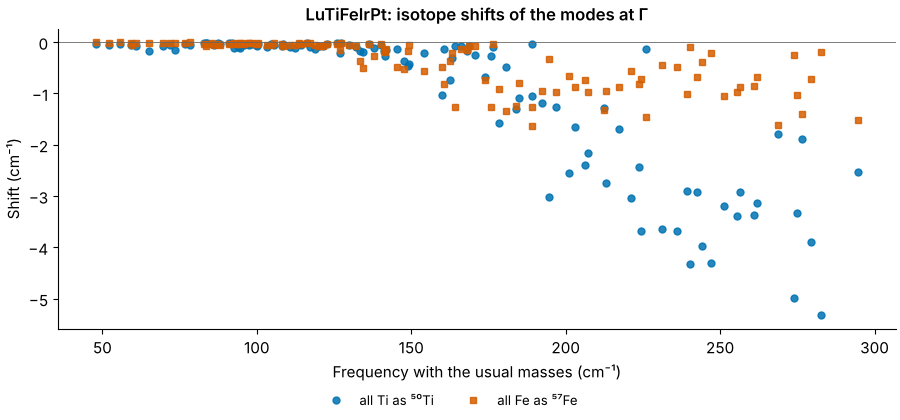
How far each real mode at Γ of polymorph F3 of LuTiFeIrPt moves when all atoms of one element are given another isotope's mass.
